# Thermoelectric transport: KTlV6Ag2Au2O18, polymorph F3-1

The bands are VASP's, in r²SCAN, with a Hubbard U where the polymorph has one.

The nominal charges in KTlV6Ag2Au2O18 are K +1, Tl +1, V +5, Ag +1, Au +1 and O -2.

## Thermoelectric transport in KTlV6Ag2Au2O18 (F3-1)

The values are those of state F3-1, which stands for the polymorph. The bands, and any rates of scattering, are those of the calculation of the carriers.

### From the bands alone

The Seebeck coefficient S is the mean entropy that a carrier takes with it, over its charge. It depends on how the time between collisions changes with energy, and not on its size, so with few carriers, all of one kind, the bands nearly settle it. Rigid bands are filled to each doping. Two simple models show how much it hangs on the scattering: one time for all carriers, and a rate in proportion to the density of states, as sound waves give. σ/τ is the conductivity for each second of that one time. A mean S is tr(σS)/tr σ, in which each direction counts by its conductivity, so off-diagonal terms can put it outside the three entries shown. The second model's rate can turn the sign of S, which is that model's doing and no prediction. Where heat excites about as many carriers as the doping gives, electrons and holes cancel in S, which then hangs on the gap and on the ratio of their times.

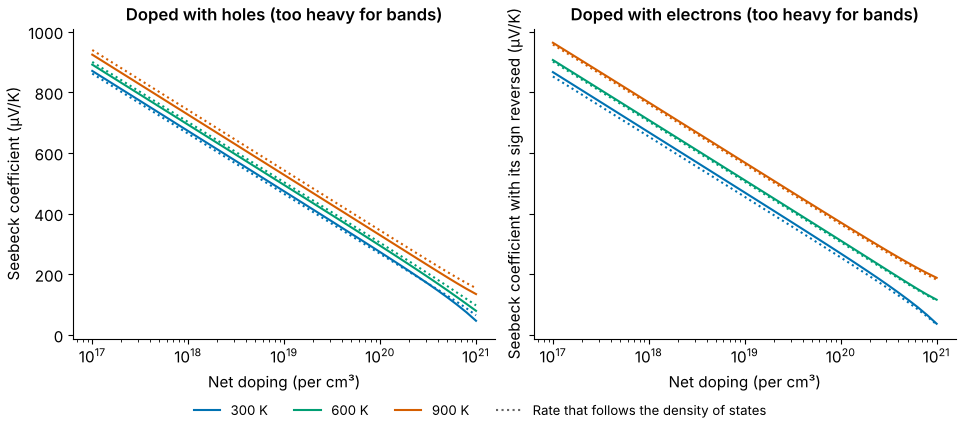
The Seebeck coefficient of KTlV6Ag2Au2O18 (F3-1) from its bands alone, for grains side by side. Solid lines give every carrier the same time between collisions, and dotted ones a rate of scattering in proportion to the density of states. Where the carriers are too heavy for bands, the values are only formal.

With holes, which are too heavy for band transport, so that these are formal values, BoltzTraP2's sums give the following, with S in μV/K:

| T (K) | Net doping per cm³ | Fermi level into the band (eV) | S xx | S yy | S zz | Mean S | Mean S in the second model | σ/τ (S/(m s)) |
| --- | --- | --- | --- | --- | --- | --- | --- | --- |
| 300 | 10¹⁷ | −0.224 | +879 | +875 | +853 | +870 | +862 | 1.71×10¹⁴ |
| 300 | 3×10¹⁷ | −0.195 | +784 | +781 | +759 | +776 | +767 | 5.14×10¹⁴ |
| 300 | 10¹⁸ | −0.164 | +680 | +677 | +655 | +672 | +663 | 1.71×10¹⁵ |
| 300 | 3×10¹⁸ | −0.136 | +586 | +582 | +560 | +577 | +569 | 5.13×10¹⁵ |
| 300 | 10¹⁹ | −0.104 | +482 | +478 | +456 | +473 | +465 | 1.71×10¹⁶ |
| 300 | 3×10¹⁹ | −0.076 | +387 | +383 | +361 | +378 | +370 | 5.08×10¹⁶ |
| 300 | 10²⁰ | −0.043 | +281 | +278 | +256 | +273 | +267 | 1.65×10¹⁷ |
| 300 | 3×10²⁰ | −0.011 | +181 | +179 | +157 | +174 | +174 | 4.58×10¹⁷ |
| 300 | 10²¹ | +0.034 | +52 | +52 | +30 | +47 | +65 | 1.10×10¹⁸ |
| 600 | 10¹⁷ | −0.482 | +896 | +889 | +887 | +891 | +900 | 9.94×10¹³ |
| 600 | 3×10¹⁷ | −0.426 | +802 | +794 | +792 | +796 | +805 | 2.98×10¹⁴ |
| 600 | 10¹⁸ | −0.363 | +698 | +691 | +689 | +693 | +702 | 9.93×10¹⁴ |
| 600 | 3×10¹⁸ | −0.306 | +603 | +596 | +594 | +598 | +607 | 2.98×10¹⁵ |
| 600 | 10¹⁹ | −0.244 | +499 | +492 | +490 | +494 | +503 | 9.91×10¹⁵ |
| 600 | 3×10¹⁹ | −0.187 | +404 | +397 | +395 | +399 | +408 | 2.95×10¹⁶ |
| 600 | 10²⁰ | −0.123 | +299 | +292 | +291 | +294 | +304 | 9.61×10¹⁶ |
| 600 | 3×10²⁰ | −0.061 | +200 | +192 | +194 | +195 | +207 | 2.69×10¹⁷ |
| 600 | 10²¹ | +0.022 | +84 | +70 | +87 | +79 | +97 | 6.72×10¹⁷ |
| 900 | 10¹⁷ | −0.748 | +919 | +906 | +955 | +924 | +939 | 7.34×10¹³ |
| 900 | 3×10¹⁷ | −0.663 | +825 | +812 | +861 | +829 | +845 | 2.20×10¹⁴ |
| 900 | 10¹⁸ | −0.569 | +721 | +708 | +758 | +726 | +741 | 7.34×10¹⁴ |
| 900 | 3×10¹⁸ | −0.484 | +626 | +613 | +663 | +631 | +646 | 2.20×10¹⁵ |
| 900 | 10¹⁹ | −0.390 | +523 | +509 | +559 | +527 | +543 | 7.32×10¹⁵ |
| 900 | 3×10¹⁹ | −0.305 | +428 | +414 | +465 | +433 | +448 | 2.19×10¹⁶ |
| 900 | 10²⁰ | −0.209 | +323 | +310 | +363 | +329 | +344 | 7.15×10¹⁶ |
| 900 | 3×10²⁰ | −0.118 | +227 | +212 | +273 | +234 | +251 | 2.03×10¹⁷ |
| 900 | 10²¹ | 0.000 | +121 | +100 | +196 | +135 | +154 | 5.59×10¹⁷ |

With four different tenths of the k-points left out of the fit, the mean S at 300 K and 10¹⁹ holes per cm³ is +473.4, +473.1, +473.4 and +473.3.

With electrons, which are too heavy for band transport, so that these are formal values, BoltzTraP2's sums give the following, with S in μV/K:

| T (K) | Net doping per cm³ | Fermi level into the band (eV) | S xx | S yy | S zz | Mean S | Mean S in the second model | σ/τ (S/(m s)) |
| --- | --- | --- | --- | --- | --- | --- | --- | --- |
| 300 | 10¹⁷ | −0.232 | −866 | −855 | −870 | −866 | −852 | 1.18×10¹⁴ |
| 300 | 3×10¹⁷ | −0.204 | −771 | −761 | −775 | −772 | −757 | 3.53×10¹⁴ |
| 300 | 10¹⁸ | −0.173 | −667 | −657 | −672 | −668 | −654 | 1.18×10¹⁵ |
| 300 | 3×10¹⁸ | −0.145 | −573 | −563 | −577 | −573 | −559 | 3.52×10¹⁵ |
| 300 | 10¹⁹ | −0.113 | −469 | −459 | −473 | −469 | −455 | 1.17×10¹⁶ |
| 300 | 3×10¹⁹ | −0.085 | −374 | −363 | −378 | −374 | −360 | 3.48×10¹⁶ |
| 300 | 10²⁰ | −0.052 | −268 | −258 | −272 | −268 | −255 | 1.12×10¹⁷ |
| 300 | 3×10²⁰ | −0.021 | −167 | −158 | −170 | −168 | −157 | 3.07×10¹⁷ |
| 300 | 10²¹ | +0.022 | −35 | −32 | −38 | −37 | −34 | 6.90×10¹⁷ |
| 600 | 10¹⁷ | −0.495 | −903 | −928 | −906 | −906 | −901 | 6.30×10¹³ |
| 600 | 3×10¹⁷ | −0.438 | −809 | −834 | −811 | −812 | −807 | 1.89×10¹⁴ |
| 600 | 10¹⁸ | −0.376 | −705 | −730 | −708 | −708 | −703 | 6.30×10¹⁴ |
| 600 | 3×10¹⁸ | −0.319 | −610 | −635 | −613 | −614 | −609 | 1.89×10¹⁵ |
| 600 | 10¹⁹ | −0.257 | −507 | −532 | −510 | −510 | −505 | 6.28×10¹⁵ |
| 600 | 3×10¹⁹ | −0.199 | −412 | −437 | −415 | −415 | −410 | 1.87×10¹⁶ |
| 600 | 10²⁰ | −0.136 | −307 | −334 | −310 | −311 | −306 | 6.09×10¹⁶ |
| 600 | 3×10²⁰ | −0.075 | −211 | −243 | −214 | −215 | −211 | 1.70×10¹⁷ |
| 600 | 10²¹ | +0.005 | −110 | −160 | −113 | −116 | −114 | 4.37×10¹⁷ |
| 900 | 10¹⁷ | −0.768 | −957 | −992 | −963 | −963 | −957 | 4.69×10¹³ |
| 900 | 3×10¹⁷ | −0.683 | −862 | −898 | −869 | −870 | −864 | 1.41×10¹⁴ |
| 900 | 10¹⁸ | −0.590 | −759 | −795 | −766 | −766 | −760 | 4.70×10¹⁴ |
| 900 | 3×10¹⁸ | −0.504 | −664 | −700 | −672 | −672 | −666 | 1.41×10¹⁵ |
| 900 | 10¹⁹ | −0.411 | −560 | −596 | −568 | −568 | −562 | 4.69×10¹⁵ |
| 900 | 3×10¹⁹ | −0.325 | −466 | −502 | −474 | −474 | −468 | 1.40×10¹⁶ |
| 900 | 10²⁰ | −0.230 | −363 | −399 | −371 | −371 | −365 | 4.61×10¹⁶ |
| 900 | 3×10²⁰ | −0.141 | −270 | −308 | −279 | −279 | −273 | 1.33×10¹⁷ |
| 900 | 10²¹ | −0.030 | −178 | −216 | −188 | −188 | −182 | 3.91×10¹⁷ |

With four different tenths of the k-points left out of the fit, the mean S at 300 K and 10¹⁹ electrons per cm³ is −469.2, −469.4, −469.6 and −469.2.

### Limits

The error bar on a Seebeck coefficient from the bands alone is its largest change when a tenth of the k-points is left out of the fit. That covers the sampling alone, and not the functional or the model. Spin–orbit coupling is left out of F3-1, though heavy elements make up much of a band edge in the run that relaxed the cell, so that side's mass is uncertain. No power factor is given for holes. The holes' conductivity mass is over 3 electron masses, so they would go only about an atomic spacing between collisions, and band transport doesn't describe them. No power factor is given for electrons. The electrons' conductivity mass is over 3 electron masses, so they would go only about an atomic spacing between collisions, and band transport doesn't describe them. The holes are so heavy that they may hop, and the Seebeck coefficient of a band then doesn't apply. The electrons are so heavy that they may hop, and the Seebeck coefficient of a band then doesn't apply. The bands are taken as rigid, and as they are at 0 K. Whether the crystal can be doped so far, or survives these temperatures, isn't decided here.
